# Photoelasticity: LuTa3SeBr22, polymorph S2

The nominal charges in LuTa3SeBr22 are Lu +3, Ta +5, Se +4 and Br -1.

The modes are from r²SCAN+rVV10, and the response to a field from r²SCAN, in our DFT code.

A strain changes the refractive indices. The photoelastic tensor p is the slope of the inverse of ε∞ against the strain.

The relaxed cell was strained in each of the six ways, in both senses, with the atoms held at their fractional places. The stress in GPa, positive in tension, and the forces in eV/Å are from r²SCAN+rVV10 on a mesh of 5×4×2 k-points. ε∞ is from r²SCAN on a mesh of 3×3×1. Shears are engineering strains, and tensors are listed as xx, yy, zz, yz, xz and xy. Our DFT code returned:

```
strain xx +1%
stress 0.9156 0.3842 0.2990 -0.0371 -0.0576 0.1743
ε∞ 4.559984 4.211579 4.401926 0.007591 -0.043643 0.140065
Se1 -0.00223 -0.00126 -0.00610
Br1 -0.07241 0.02749 -0.07137
Br2 -0.07001 -0.06568 0.01332
Br3 -0.19083 -0.10018 0.00701
Br4 -0.08340 0.03550 -0.01117
Br5 0.19898 0.08837 -0.05538
Br6 0.06450 -0.02914 0.02182
Br7 0.04207 -0.01892 0.03544
Br8 0.05813 0.05210 0.00283
Br9 -0.07244 0.06368 0.03866
Br10 -0.19480 -0.08532 0.05274
Br11 -0.20063 -0.08723 0.05552
Br12 0.07456 0.06430 -0.02395
Br13 0.07576 -0.03004 0.07194
Br14 0.18891 0.09775 -0.00594
Br15 -0.04672 0.03608 0.01706
Br16 -0.07412 0.03103 -0.07070
Br17 0.07003 -0.06468 -0.03848
Br18 -0.06108 0.03464 0.00214
Br19 0.18516 0.09640 -0.00940
Br20 0.08400 -0.03601 0.00966
Br21 -0.05716 -0.04014 0.02931
Br22 0.07126 -0.06293 -0.03859
Lu1 -0.00271 -0.01334 -0.03855
Ta1 -0.01222 -0.00609 -0.01292
Ta2 0.02099 0.00958 0.01731
Ta3 0.00641 0.00405 0.00777

strain xx -1%
stress -0.9688 -0.4123 -0.3181 0.0435 0.0657 -0.1992
ε∞ 4.565330 4.238618 4.438552 0.011266 -0.042341 0.139139
Se1 0.00422 0.00032 0.00313
Br1 0.07411 -0.02860 0.07315
Br2 0.07738 0.06880 -0.01637
Br3 0.20142 0.10837 -0.00818
Br4 0.08518 -0.03654 0.00950
Br5 -0.20948 -0.09523 0.05999
Br6 -0.06431 0.02855 -0.02207
Br7 -0.04256 0.01678 -0.03426
Br8 -0.06357 -0.05643 -0.00019
Br9 0.07331 -0.06604 -0.03937
Br10 0.20477 0.09231 -0.05720
Br11 0.21330 0.09629 -0.06088
Br12 -0.07940 -0.06753 0.02508
Br13 -0.07647 0.03084 -0.07416
Br14 -0.19974 -0.10585 0.00765
Br15 0.04482 -0.03267 -0.01448
Br16 0.07466 -0.03135 0.07334
Br17 -0.07113 0.06722 0.03900
Br18 0.06227 -0.03557 -0.00121
Br19 -0.19547 -0.10320 0.00884
Br20 -0.08658 0.03614 -0.01369
Br21 0.06181 0.04594 -0.03101
Br22 -0.07249 0.06564 0.03913
Lu1 0.00189 0.01318 0.03941
Ta1 0.01281 0.00422 0.01333
Ta2 -0.02291 -0.01103 -0.01047
Ta3 -0.00785 -0.00455 -0.00802

strain yy +1%
stress 0.3858 0.8343 0.3155 0.0696 -0.0717 -0.0129
ε∞ 4.532721 4.196634 4.393055 0.017217 -0.042601 0.135372
Se1 0.01166 -0.05986 -0.05730
Br1 -0.02770 0.04515 -0.05927
Br2 -0.02774 -0.08107 -0.01046
Br3 -0.08379 -0.10191 0.00889
Br4 -0.02996 0.12129 0.00358
Br5 0.07708 0.08967 -0.02646
Br6 0.04560 -0.09855 -0.00556
Br7 0.02488 -0.04214 0.03497
Br8 0.01221 0.09903 0.01839
Br9 -0.08030 0.20380 0.07661
Br10 -0.07455 -0.09106 0.02866
Br11 -0.07726 -0.08842 0.02609
Br12 0.04082 0.04801 -0.01763
Br13 0.02827 -0.04727 0.06146
Br14 0.08499 0.10252 -0.00784
Br15 -0.05409 0.13291 0.05870
Br16 -0.03056 0.04848 -0.05953
Br17 0.08041 -0.20383 -0.07451
Br18 -0.02622 0.10171 0.01193
Br19 0.08003 0.10053 -0.01174
Br20 0.02990 -0.11979 -0.00602
Br21 -0.01986 -0.04694 0.02533
Br22 0.07838 -0.19938 -0.08069
Lu1 -0.00475 0.00086 0.00623
Ta1 0.06235 -0.08937 -0.04702
Ta2 -0.06012 0.09019 0.04985
Ta3 -0.05968 0.08544 0.05335

strain yy -1%
stress -0.4105 -0.8823 -0.3342 -0.0842 0.0817 0.0190
ε∞ 4.592343 4.253957 4.447174 0.001845 -0.043247 0.143650
Se1 -0.01215 0.06275 0.05848
Br1 0.02865 -0.04592 0.05960
Br2 0.02952 0.08188 0.01107
Br3 0.08700 0.10409 -0.00899
Br4 0.03118 -0.12805 -0.00953
Br5 -0.07868 -0.09035 0.02634
Br6 -0.04670 0.10123 0.00956
Br7 -0.02536 0.04078 -0.03270
Br8 -0.01146 -0.10247 -0.01931
Br9 0.08632 -0.21696 -0.08257
Br10 0.07593 0.09219 -0.02866
Br11 0.08090 0.09130 -0.02668
Br12 -0.04214 -0.04582 0.01725
Br13 -0.02804 0.04760 -0.06237
Br14 -0.08869 -0.10455 0.00844
Br15 0.05552 -0.13723 -0.06074
Br16 0.03040 -0.04846 0.06078
Br17 -0.08692 0.21727 0.08019
Br18 0.02770 -0.10769 -0.01393
Br19 -0.08357 -0.10181 0.01023
Br20 -0.03187 0.12549 0.00626
Br21 0.02023 0.04935 -0.02619
Br22 -0.08455 0.21231 0.08691
Lu1 0.00502 -0.00191 -0.00793
Ta1 -0.06868 0.09369 0.05349
Ta2 0.06614 -0.09727 -0.04873
Ta3 0.06430 -0.09146 -0.06027

strain zz +1%
stress 0.3008 0.3145 0.8225 -0.0714 0.1027 -0.0951
ε∞ 4.527358 4.198711 4.400908 0.006843 -0.041173 0.139602
Se1 -0.00740 0.00870 -0.10114
Br1 -0.08533 0.08764 -0.20157
Br2 -0.00678 -0.02607 -0.02205
Br3 -0.03827 -0.02229 0.02729
Br4 -0.04073 0.04735 -0.05366
Br5 0.04826 0.02881 -0.02096
Br6 0.04126 -0.05225 0.07220
Br7 0.04813 -0.04416 0.14768
Br8 -0.00582 0.02835 0.01332
Br9 -0.03261 0.06099 0.05598
Br10 -0.05079 -0.02984 0.02530
Br11 -0.04487 -0.02707 0.02158
Br12 -0.00486 0.02427 -0.06897
Br13 0.08502 -0.08867 0.19788
Br14 0.03919 0.02636 -0.02093
Br15 -0.02096 0.04527 0.05432
Br16 -0.08312 0.08151 -0.20056
Br17 0.03270 -0.06039 -0.05722
Br18 -0.05386 0.06415 -0.04091
Br19 0.03826 0.02537 -0.02792
Br20 0.04225 -0.04620 0.05383
Br21 0.00937 -0.03356 0.07420
Br22 0.03267 -0.06117 -0.06350
Lu1 0.00387 0.00790 0.04441
Ta1 -0.05860 0.04751 -0.07187
Ta2 0.05511 -0.05276 0.07765
Ta3 0.05790 -0.03974 0.08562

strain zz -1%
stress -0.3162 -0.3353 -0.8828 0.0842 -0.1209 0.1065
ε∞ 4.597321 4.251682 4.440279 0.012377 -0.044513 0.139031
Se1 0.01181 -0.01102 0.10279
Br1 0.09338 -0.09571 0.21319
Br2 0.00860 0.02510 0.02219
Br3 0.03811 0.02168 -0.02877
Br4 0.04425 -0.05166 0.06030
Br5 -0.04777 -0.02830 0.02032
Br6 -0.04361 0.05493 -0.08097
Br7 -0.05239 0.04634 -0.15523
Br8 0.00651 -0.02998 -0.01247
Br9 0.03222 -0.06377 -0.05609
Br10 0.05021 0.02965 -0.02483
Br11 0.04607 0.02865 -0.02169
Br12 0.00833 -0.02383 0.07469
Br13 -0.09164 0.09621 -0.20949
Br14 -0.03967 -0.02613 0.02235
Br15 0.01755 -0.04266 -0.05224
Br16 0.08970 -0.08824 0.21314
Br17 -0.03288 0.06344 0.05750
Br18 0.05832 -0.06941 0.04861
Br19 -0.03834 -0.02392 0.02733
Br20 -0.04684 0.04954 -0.06600
Br21 -0.01407 0.03767 -0.08120
Br22 -0.03272 0.06435 0.06390
Lu1 -0.00560 -0.00850 -0.04791
Ta1 0.06247 -0.05370 0.07424
Ta2 -0.05909 0.05619 -0.07347
Ta3 -0.06292 0.04305 -0.09018

strain yz +2%
stress -0.0905 0.1316 -0.1809 0.6620 -0.1794 -0.1531
ε∞ 4.554655 4.236730 4.417037 0.013627 -0.043950 0.138045
Se1 0.03682 -0.12008 0.01544
Br1 0.07865 -0.12888 0.16960
Br2 0.04637 -0.03395 -0.05823
Br3 0.01928 0.03692 -0.04034
Br4 -0.00671 0.00067 0.11359
Br5 -0.04725 -0.03724 0.06565
Br6 0.02793 -0.01918 -0.10218
Br7 -0.05353 0.07393 -0.10206
Br8 -0.02600 0.03836 0.06017
Br9 -0.08281 0.16888 0.10445
Br10 0.04657 0.04053 -0.06399
Br11 0.04946 0.03808 -0.06897
Br12 0.00504 -0.04889 0.05111
Br13 -0.08123 0.13178 -0.17170
Br14 -0.01440 -0.03532 0.04490
Br15 -0.05432 0.11831 0.09945
Br16 0.07960 -0.12680 0.16240
Br17 0.08459 -0.16721 -0.10666
Br18 0.01491 0.01710 0.12267
Br19 -0.02552 -0.04388 0.04667
Br20 0.00225 -0.00097 -0.11182
Br21 0.00534 0.05973 -0.07652
Br22 0.08162 -0.17296 -0.11298
Lu1 -0.01689 0.01562 0.02156
Ta1 0.18148 -0.19227 0.08669
Ta2 -0.16977 0.19606 -0.08486
Ta3 -0.18147 0.19163 -0.06406

strain yz -2%
stress 0.0704 -0.1756 0.1305 -0.6577 0.1787 0.1721
ε∞ 4.570805 4.207556 4.419437 0.006433 -0.041935 0.140179
Se1 -0.03516 0.12196 -0.01247
Br1 -0.07266 0.12189 -0.15634
Br2 -0.04599 0.03761 0.06083
Br3 -0.01837 -0.03678 0.03797
Br4 0.00961 -0.01213 -0.11710
Br5 0.04510 0.03559 -0.06362
Br6 -0.03209 0.03021 0.10259
Br7 0.05043 -0.07151 0.09513
Br8 0.02939 -0.04594 -0.06202
Br9 0.08910 -0.18188 -0.10801
Br10 -0.04444 -0.03852 0.06153
Br11 -0.04504 -0.03410 0.06640
Br12 -0.00323 0.04967 -0.04657
Br13 0.07658 -0.12480 0.15853
Br14 0.01301 0.03464 -0.04194
Br15 0.05694 -0.12555 -0.10143
Br16 -0.07519 0.12111 -0.14861
Br17 -0.09103 0.18036 0.10966
Br18 -0.01069 -0.02530 -0.12242
Br19 0.02454 0.04484 -0.04677
Br20 -0.00598 0.01126 0.11001
Br21 -0.00690 -0.05662 0.07212
Br22 -0.08895 0.18734 0.11752
Lu1 0.01614 -0.01846 -0.02536
Ta1 -0.17708 0.19154 -0.08041
Ta2 0.16451 -0.19836 0.08590
Ta3 0.17745 -0.19805 0.05486

strain xz +2%
stress -0.1435 -0.1644 0.2052 -0.1735 0.6334 -0.0916
ε∞ 4.553044 4.224072 4.407014 0.014245 -0.027372 0.135647
Se1 0.00154 0.06117 -0.05612
Br1 -0.14838 0.08173 -0.16608
Br2 0.01792 0.05021 -0.00760
Br3 0.04675 0.02084 -0.07229
Br4 -0.01960 -0.01215 -0.09154
Br5 -0.09314 -0.04602 0.10144
Br6 0.03876 0.02951 0.07744
Br7 0.08728 -0.05003 0.11249
Br8 -0.01700 -0.04607 0.01292
Br9 0.08401 -0.08371 -0.05126
Br10 0.08453 0.04511 -0.10129
Br11 0.09947 0.05025 -0.10133
Br12 -0.06090 0.00038 -0.01854
Br13 0.14744 -0.08436 0.16568
Br14 -0.04782 -0.01702 0.06859
Br15 0.04786 -0.04880 -0.03738
Br16 -0.14286 0.07983 -0.16209
Br17 -0.08381 0.08422 0.05115
Br18 0.00052 0.01602 -0.10401
Br19 -0.04671 -0.02155 0.06954
Br20 0.02278 0.01002 0.09340
Br21 0.04954 -0.01003 0.01237
Br22 -0.08422 0.08552 0.05701
Lu1 -0.06768 -0.01522 0.02148
Ta1 -0.08726 0.17970 -0.12958
Ta2 0.08157 -0.18108 0.13341
Ta3 0.08942 -0.17850 0.12218

strain xz -2%
stress 0.1028 0.1418 -0.2415 0.1848 -0.6458 0.0980
ε∞ 4.571267 4.224874 4.428843 0.005485 -0.058014 0.142936
Se1 0.00246 -0.06304 0.05796
Br1 0.15726 -0.09109 0.18075
Br2 -0.01507 -0.04951 0.00712
Br3 -0.04271 -0.02198 0.07261
Br4 0.02804 0.00774 0.09426
Br5 0.08601 0.04437 -0.10226
Br6 -0.04426 -0.02554 -0.08162
Br7 -0.09247 0.05325 -0.12040
Br8 0.01478 0.04226 -0.01264
Br9 -0.08126 0.07852 0.05107
Br10 -0.07674 -0.04289 0.10127
Br11 -0.09023 -0.04628 0.10120
Br12 0.06428 -0.00016 0.02246
Br13 -0.15536 0.09328 -0.18029
Br14 0.04367 0.01811 -0.06882
Br15 -0.04747 0.04926 0.03956
Br16 0.15061 -0.08769 0.17731
Br17 0.08062 -0.07900 -0.05125
Br18 0.00564 -0.02094 0.11101
Br19 0.04180 0.02328 -0.07160
Br20 -0.03207 -0.00637 -0.10222
Br21 -0.05043 0.01442 -0.01831
Br22 0.08086 -0.07966 -0.05638
Lu1 0.06484 0.01340 -0.02179
Ta1 0.09480 -0.18363 0.13818
Ta2 -0.08932 0.18248 -0.13465
Ta3 -0.09828 0.17743 -0.13254

strain xy +2%
stress 0.3421 -0.0639 -0.2143 -0.1608 -0.0861 0.8382
ε∞ 4.595578 4.237399 4.432695 0.011566 -0.049095 0.166753
Se1 -0.00156 0.04868 0.09422
Br1 0.05970 -0.06266 0.07933
Br2 -0.13852 -0.05080 0.04572
Br3 -0.18231 -0.16442 0.00224
Br4 0.08028 -0.06987 -0.01530
Br5 0.18780 0.15293 -0.05663
Br6 -0.06953 0.10172 0.02654
Br7 -0.04714 0.05879 -0.07088
Br8 0.11138 0.02600 -0.02715
Br9 0.13724 -0.16846 -0.07793
Br10 -0.18231 -0.14454 0.05779
Br11 -0.18791 -0.15256 0.05641
Br12 0.12445 0.07835 0.00314
Br13 -0.05997 0.06040 -0.08071
Br14 0.17913 0.16670 0.00300
Br15 0.09057 -0.12130 -0.07000
Br16 0.05935 -0.06170 0.07650
Br17 -0.13833 0.16726 0.07586
Br18 0.08057 -0.06240 0.01538
Br19 0.17525 0.15718 -0.00723
Br20 -0.08131 0.06957 0.00818
Br21 -0.09611 -0.05667 0.00140
Br22 -0.13340 0.16400 0.07901
Lu1 -0.01942 -0.02633 -0.06244
Ta1 -0.04821 0.10973 0.16121
Ta2 0.05732 -0.10705 -0.14782
Ta3 0.04298 -0.11257 -0.16984

strain xy -2%
stress -0.4054 -0.0002 0.1882 0.1643 0.1044 -0.8627
ε∞ 4.533636 4.214357 4.409014 0.006880 -0.037196 0.113171
Se1 0.00162 -0.04604 -0.09324
Br1 -0.05546 0.06012 -0.07578
Br2 0.14864 0.05889 -0.04895
Br3 0.20227 0.17940 -0.00591
Br4 -0.07660 0.06296 0.01183
Br5 -0.20410 -0.16298 0.06492
Br6 0.06656 -0.09648 -0.02268
Br7 0.04480 -0.05884 0.07138
Br8 -0.11886 -0.03821 0.02985
Br9 -0.12930 0.15247 0.07126
Br10 0.19808 0.15446 -0.06613
Br11 0.20621 0.16441 -0.06530
Br12 -0.13609 -0.08615 -0.00122
Br13 0.05733 -0.05812 0.07733
Br14 -0.20019 -0.18224 0.00062
Br15 -0.08834 0.11499 0.06837
Br16 -0.05651 0.05956 -0.07255
Br17 0.12994 -0.15080 -0.06904
Br18 -0.07652 0.05668 -0.01515
Br19 -0.19437 -0.17044 0.00903
Br20 0.07684 -0.06350 -0.00996
Br21 0.10525 0.06811 -0.00507
Br22 0.12539 -0.14805 -0.07221
Lu1 0.02125 0.02725 0.06109
Ta1 0.04090 -0.10659 -0.15759
Ta2 -0.05184 0.10062 0.14970
Ta3 -0.03689 0.10853 0.16536
```

For the strain xx, ε∞ xx has the slope (4.559984 − 4.565330)/0.02 = -0.2673. The slope of the inverse is −ε∞⁻¹ (slope) ε∞⁻¹. Here and for the indices, ε∞ is the unstrained one of the permittivity's run, from a mesh of 3×3×1, whose xx, yy, zz, yz, xz and xy are 4.6407, 4.2855, 4.4492, 0.0086, -0.0441, 0.1568. With the light's pairs xx, yy, zz, yz, xz and xy as rows and the strains as columns, and averaged over the symmetry, p with the atoms held is:

```
 0.013   0.138   0.163   0.019   0.020  -0.067
 0.074   0.155   0.145  -0.040   0.000  -0.027
 0.093   0.137   0.099   0.003   0.027  -0.030
 0.009  -0.041   0.014  -0.009  -0.010  -0.007
 0.004   0.002  -0.006   0.003  -0.036   0.014
-0.005   0.010  -0.012   0.003   0.008  -0.064
```

The strain's forces shift the atoms by the inverse of the force constants times those forces, and the Raman tensors turn the shifts into a further change of ε∞, 4π/V times their product. That adds:

```
 0.294   0.114   0.066   0.002  -0.019   0.067
 0.202   0.387   0.135  -0.044  -0.006   0.036
 0.141   0.143   0.272  -0.040  -0.020   0.019
-0.008  -0.037  -0.019   0.102  -0.004  -0.001
-0.007  -0.004   0.010  -0.009   0.074   0.003
 0.019  -0.007  -0.025  -0.010  -0.002   0.116
```

So the whole tensor is:

```
 0.306   0.251   0.229   0.021   0.001   0.000
 0.275   0.542   0.280  -0.084  -0.006   0.009
 0.234   0.279   0.371  -0.037   0.007  -0.011
 0.001  -0.078  -0.004   0.093  -0.014  -0.008
-0.003  -0.002   0.004  -0.006   0.037   0.017
 0.014   0.003  -0.037  -0.007   0.006   0.052
```

The strain zz was repeated from a mesh of 5×4×2, which returned these values of ε∞ for its two senses:

```
4.597886 4.249404 4.428751 0.006177 -0.042001 0.152249
4.671100 4.302935 4.472338 0.012000 -0.045290 0.151914
```

Its largest entry is p₂₂ = 0.542. The tests of the frequencies move the ions' part by up to 0.0005, and the Raman tensors' error by up to 0.0018. That repeat moves its column by up to 0.0107. In quadrature, and rounded up, that is ±0.011. The cutoff and the size of the strains weren't tested.

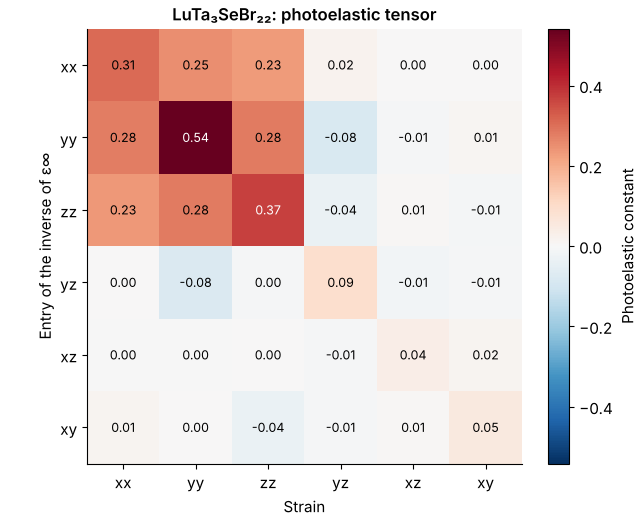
The photoelastic constants of polymorph S2 of LuTa3SeBr22, with the atoms free: the change of each entry of the inverse of ε∞ for each strain.

The same stresses and forces give the elastic constants in GPa, with the atoms free:

```
25.0   5.6   8.5   1.1  -0.4   0.7
 5.6  23.4   6.8  -2.2   0.0   0.5
 8.5   6.8  27.7   2.5   0.6  -0.5
 1.1  -2.2   2.5   7.8  -0.2  -0.2
-0.4   0.0   0.6  -0.2   7.5   0.8
 0.7   0.5  -0.5  -0.2   0.8   6.1
```

Their inverse gives the strains for a pressure of 1 GPa as -2.6382, -3.0432, -2.0677, 0.1901, -0.0126, 0.3803%. Through p, ε∞ then changes by 0.44018, 0.54453 and 0.44442 along x, y and z, and over 2n that is 0.10217, 0.13152 and 0.10535 in the index for each GPa.

Sound bends light in proportion to n⁶p²/ρv³. The density ρ is 5070 kg/m³, and the speed v of a compression along each axis, taken as √(C/ρ) with that axis's own constant, is 2221, 2146 and 2336 m/s. With the light's polarisation as rows and the sound's direction as columns, the figures in 10⁻¹⁵ s³/kg are:

```
168.77  126.03   81.26
107.49  460.98   95.44
 86.46  137.20  188.01
```

That leaves out the coupling to shear waves along an axis of low symmetry.

The error bars are numerical, and rounded up. They leave out the functional's own error, which is usually the larger, and all effects of temperature.

These are this log's own runs. The modes and the unstrained crystal's tensors are from those of the earlier logs, whose wall times name their builds.

```
Our DFT code, r²SCAN+rVV10, the stress and forces of a strained cell: 27 atoms (P1 at rest), 5×4×2 k-points, 500 eV, 17 s (median of 12 runs) on one NVIDIA H100 GPU
Our DFT code, r²SCAN, ε∞ of a strained cell: 27 atoms (P1 at rest), 3×3×1 k-points, 500 eV, 35 s (median of 12 runs) on one NVIDIA H100 GPU; the unmoved cell's ε∞ took 8 s, but in a newer build
Our DFT code, r²SCAN, ε∞ of a strained cell, from a finer mesh: 27 atoms (P1 at rest), 5×4×2 k-points, 500 eV, 142 s (median of 2 runs) on one NVIDIA H100 GPU
```
